# Adsorption of small molecules: V2Fe5Te2S8, polymorph F2

The nominal charges in V2Fe5Te2S8 are V +5, Fe +2, Te -2 and S -2.

## Set-up

The slabs are cut from F2-1, the ordering of polymorph F2 that stands for the most weight at 300 K, 97%. Its indices are those of the surface energies.

The adsorption energy is E = E_both − E_slab − E_molecule, which is negative where the molecule binds. It bears on how the crystal takes to air, and on its use as a sensor or a catalyst.

The face is (201), on its best cut. It is in a slab of 102 atoms whose surface cell is 6.78 by 16.17 Å at 96.0°, with one molecule in it. The sites are searched in PET-MAD, an open machine-learned potential trained on r²SCAN, with the D3 dispersion correction added. D3 alone treats Fe as Cu. In each try the molecule is turned at random, lowered at a random place until it touches, and relaxed together with 0 of the slab's atoms. Those over 4 Å under the top are held. So are the magnetic atoms and their nearest neighbours, out to 1.15 times each one's shortest distance, where PET-OMat had relaxed them, since PET-MAD has no spin. Any binding to them is therefore unsure, in either direction. Water is also started split, as OH and H. A molecule counts as split if its own bonds have changed. After each try the molecule is taken away and the face relaxed again. If that lies over 0.05 eV under the clean face, the molecule has also set off a change of the face, and E_slab is the changed face's energy. A try doesn't count if it gains over 6 eV, if it only swaps an H with the slab, or if the molecule or a piece of it ends over 4.5 Å from the slab.

## The search

PET-MAD returned −673.6953 eV for the clean slab, and the following for the molecules alone.

| Molecule | Energy (eV) | Bonds (Å) |
| --- | --- | --- |
| H₂O | −15.3019 | O–H 0.96, O–H 0.96 |
| CO₂ | −24.7570 | C–O 1.16, C–O 1.16 |
| CO | −16.0395 | O–C 1.13 |
| NH₃ | −20.7768 | N–H 1.01, N–H 1.01, N–H 1.01 |

### H₂O

The contacts are the shortest distance from each of the molecule's elements to the slab, and name the molecule's atom first. The height is its mean above the face's outermost atom.

| Started | Ended | Energy (eV) | E_slab (eV) | Adsorption energy (eV) | Its bonds (Å) | Closest contacts (Å) | Height (Å) | Face's largest move (Å) | Counts |
| --- | --- | --- | --- | --- | --- | --- | --- | --- | --- |
| whole | whole | −689.7383 | −673.6953 | −0.741 | O–H 0.97, O–H 0.97 | O–V 2.28, H–S 2.40 | 1.77 | 0.00 | yes |
| whole | whole | −689.7338 | −673.6953 | −0.737 | O–H 0.96, O–H 0.97 | O–V 2.28, H–S 2.42 | 1.75 | 0.00 | yes |
| whole | whole | −689.7152 | −673.6953 | −0.718 | O–H 0.96, O–H 0.97 | O–V 2.29, H–V 2.71 | 1.81 | 0.00 | yes |
| whole | whole | −689.3813 | −673.6953 | −0.384 | O–H 0.97, O–H 0.97 | O–Fe 2.18, H–S 2.29 | 1.47 | 0.00 | yes |
| whole | whole | −689.2869 | −673.6953 | −0.290 | O–H 0.96, O–H 0.96 | H–S 2.52, O–S 3.37 | 2.56 | 0.00 | yes |
| whole | whole | −689.2824 | −673.6953 | −0.285 | O–H 0.96, O–H 0.96 | H–S 2.60, O–S 3.44 | 2.49 | 0.00 | yes |
| whole | whole | −689.2311 | −673.6953 | −0.234 | O–H 0.96, O–H 0.96 | H–S 2.46, O–S 3.38 | 3.10 | 0.00 | yes |
| whole | whole | −689.1453 | −673.6953 | −0.148 | O–H 0.96, O–H 0.97 | H–S 2.51, O–Te 3.41 | 2.25 | 0.00 | yes |
| whole | whole | −689.1433 | −673.6953 | −0.146 | O–H 0.96, O–H 0.96 | H–Te 2.83, O–Te 3.43 | 2.56 | 0.00 | yes |
| whole | whole | −689.1392 | −673.6953 | −0.142 | O–H 0.96, O–H 0.96 | H–S 2.55, O–Te 3.26 | 2.12 | 0.00 | yes |
| whole | whole | −689.1216 | −673.6953 | −0.124 | O–H 0.96, O–H 0.96 | H–S 2.71, O–Te 3.24 | 2.21 | 0.00 | yes |
| whole | whole | −689.1124 | −673.6953 | −0.115 | O–H 0.96, O–H 0.96 | H–S 2.53, O–S 3.46 | 2.98 | 0.00 | yes |
| whole | whole | −689.1092 | −673.6953 | −0.112 | O–H 0.96, O–H 0.96 | H–Te 2.89, O–Te 3.70 | 2.51 | 0.00 | yes |
| whole | whole | −689.0629 | −673.6953 | −0.066 | O–H 0.96, O–H 0.96 | H–S 2.40, O–S 3.32 | 2.41 | 0.00 | yes |
| split | split | −688.5857 | −673.6953 | 0.412 | O–H 0.96 | H–S 1.35, O–V 1.94 | 1.43 | 0.00 | yes |
| split | split | −688.5809 | −673.6953 | 0.416 | O–H 0.96 | H–S 1.35, O–V 1.94 | 1.44 | 0.00 | yes |
| split | split | −688.0846 | −673.6953 | 0.913 | O–H 0.96 | H–V 1.65, O–V 1.91 | 1.29 | 0.00 | yes |
| split | split | −688.0045 | −673.6953 | 0.993 | O–H 0.96 | H–Fe 1.55, O–V 1.91 | 0.98 | 0.00 | yes |
| split | split | −687.8497 | −673.6953 | 1.148 | O–H 0.97 | H–Fe 1.51, O–Te 1.99 | 1.47 | 0.00 | yes |
| split | split | −687.7830 | −673.6953 | 1.214 | O–H 0.96 | H–Fe 1.50, O–Fe 1.93 | 1.06 | 0.00 | yes |
| split | split | −687.6997 | −673.6953 | 1.297 | O–H 0.97 | H–Fe 1.50, O–S 1.65 | 1.12 | 0.00 | yes |
| split | split | −687.6434 | −673.6953 | 1.354 | O–H 0.97 | H–S 1.36, O–S 1.69 | 1.50 | 0.00 | yes |
| split | split | −687.1141 | −673.6953 | 1.883 | O–H 0.97 | H–Te 1.67, O–S 1.68 | 1.57 | 0.00 | yes |
| split | split | −687.1135 | −673.6953 | 1.884 | O–H 0.97 | H–Te 1.67, O–S 1.68 | 1.56 | 0.00 | yes |
| split | split | −687.0237 | −673.6953 | 1.974 | O–H 0.97 | H–Te 1.79, O–Te 2.01 | 1.21 | 0.00 | yes |
| split | split | −686.5321 | −673.6953 | 2.465 | O–H 0.97 | H–Te 1.67, O–S 1.77 | 1.35 | 0.00 | yes |
| split | split | −686.4758 | −673.6953 | 2.521 | O–H 0.97 | H–Te 1.67, O–S 1.75 | 1.25 | 0.00 | yes |
| split | split | −686.2914 | −673.6953 | 2.706 | O–H 0.97 | H–Fe 1.54, O–S 1.76 | 0.63 | 0.00 | yes |

### CO₂

| Started | Ended | Energy (eV) | E_slab (eV) | Adsorption energy (eV) | Its bonds (Å) | Closest contacts (Å) | Height (Å) | Face's largest move (Å) | Counts |
| --- | --- | --- | --- | --- | --- | --- | --- | --- | --- |
| whole | whole | −698.9396 | −673.6953 | −0.487 | C–O 1.15, C–O 1.17 | O–V 2.71, C–S 3.27 | 2.72 | 0.00 | yes |
| whole | whole | −698.9167 | −673.6953 | −0.464 | C–O 1.16, C–O 1.16 | O–V 2.92, C–S 3.29 | 2.72 | 0.00 | yes |
| whole | whole | −698.9019 | −673.6953 | −0.450 | C–O 1.16, C–O 1.16 | O–V 3.05, C–S 3.21 | 2.70 | 0.00 | yes |
| whole | whole | −698.8665 | −673.6953 | −0.414 | C–O 1.16, C–O 1.16 | C–S 3.44, O–Te 3.59 | 3.19 | 0.00 | yes |
| whole | whole | −698.8462 | −673.6953 | −0.394 | C–O 1.16, C–O 1.16 | C–S 3.15, O–S 3.33 | 3.16 | 0.00 | yes |
| whole | whole | −698.7704 | −673.6953 | −0.318 | C–O 1.16, C–O 1.16 | C–Te 3.77, O–Te 3.81 | 3.29 | 0.00 | yes |
| whole | whole | −698.7545 | −673.6953 | −0.302 | C–O 1.16, C–O 1.16 | O–Te 3.53, C–Te 3.96 | 3.11 | 0.00 | yes |
| whole | whole | −698.7511 | −673.6953 | −0.299 | C–O 1.16, C–O 1.16 | O–S 3.49, C–V 4.01 | 3.26 | 0.00 | yes |
| whole | whole | −698.7345 | −673.6953 | −0.282 | C–O 1.16, C–O 1.16 | C–S 3.47, O–S 3.51 | 2.63 | 0.00 | yes |
| whole | whole | −698.7333 | −673.6953 | −0.281 | C–O 1.16, C–O 1.16 | C–S 3.61, O–S 3.65 | 3.17 | 0.00 | yes |
| whole | whole | −698.7327 | −673.6953 | −0.280 | C–O 1.16, C–O 1.16 | C–S 3.37, O–S 3.42 | 3.20 | 0.00 | yes |
| whole | whole | −698.7327 | −673.6953 | −0.280 | C–O 1.16, C–O 1.16 | C–S 3.29, O–S 3.44 | 2.67 | 0.00 | yes |
| whole | whole | −698.7307 | −673.6953 | −0.278 | C–O 1.16, C–O 1.16 | C–S 3.47, O–S 3.57 | 2.64 | 0.00 | yes |
| whole | whole | −698.7224 | −673.6953 | −0.270 | C–O 1.16, C–O 1.16 | O–Te 3.56, C–Te 3.66 | 2.74 | 0.00 | yes |

### CO

| Started | Ended | Energy (eV) | E_slab (eV) | Adsorption energy (eV) | Its bonds (Å) | Closest contacts (Å) | Height (Å) | Face's largest move (Å) | Counts |
| --- | --- | --- | --- | --- | --- | --- | --- | --- | --- |
| whole | whole | −690.7780 | −673.6953 | −1.043 | O–C 1.14 | C–V 2.03, O–V 3.16 | 1.93 | 0.00 | yes |
| whole | whole | −689.9228 | −673.6953 | −0.188 | O–C 1.13 | C–S 3.66, O–S 3.66 | 3.35 | 0.00 | yes |
| whole | whole | −689.9151 | −673.6953 | −0.180 | O–C 1.13 | C–S 3.50, O–S 3.93 | 3.29 | 0.00 | yes |
| whole | whole | −689.8943 | −673.6953 | −0.160 | O–C 1.13 | C–S 3.48, O–S 4.00 | 2.97 | 0.00 | yes |
| whole | whole | −689.8940 | −673.6953 | −0.159 | O–C 1.13 | C–S 3.46, O–S 3.89 | 2.97 | 0.00 | yes |
| whole | whole | −689.8932 | −673.6953 | −0.158 | O–C 1.13 | C–S 3.33, O–S 3.50 | 3.36 | 0.00 | yes |
| whole | whole | −689.8496 | −673.6953 | −0.115 | O–C 1.13 | C–Te 3.53, O–S 3.93 | 2.80 | 0.00 | yes |
| whole | whole | −689.8469 | −673.6953 | −0.112 | O–C 1.13 | C–Te 3.77, O–Te 3.81 | 3.20 | 0.00 | yes |
| whole | whole | −689.8341 | −673.6953 | −0.099 | O–C 1.13 | C–S 3.39, O–S 3.72 | 3.32 | 0.00 | yes |
| whole | whole | −689.8312 | −673.6953 | −0.096 | O–C 1.13 | C–Te 3.67, O–Te 3.87 | 2.80 | 0.00 | yes |
| whole | whole | −689.8245 | −673.6953 | −0.090 | O–C 1.13 | C–S 3.59, O–S 3.80 | 3.25 | 0.00 | yes |
| whole | whole | −689.8232 | −673.6953 | −0.088 | O–C 1.13 | C–Te 3.65, O–S 4.01 | 3.03 | 0.00 | yes |
| whole | whole | −689.8206 | −673.6953 | −0.086 | O–C 1.13 | C–S 3.35, O–S 3.60 | 2.80 | 0.00 | yes |
| whole | whole | −689.7991 | −673.6953 | −0.064 | O–C 1.13 | C–S 3.55, O–Te 3.70 | 2.70 | 0.00 | yes |

### NH₃

| Started | Ended | Energy (eV) | E_slab (eV) | Adsorption energy (eV) | Its bonds (Å) | Closest contacts (Å) | Height (Å) | Face's largest move (Å) | Counts |
| --- | --- | --- | --- | --- | --- | --- | --- | --- | --- |
| whole | whole | −695.6506 | −673.6953 | −1.178 | N–H 1.01, N–H 1.01, N–H 1.01 | N–V 2.26, H–S 2.58 | 1.85 | 0.00 | yes |
| whole | whole | −695.6501 | −673.6953 | −1.178 | N–H 1.01, N–H 1.01, N–H 1.01 | N–V 2.26, H–S 2.57 | 1.85 | 0.00 | yes |
| whole | whole | −694.7343 | −673.6953 | −0.262 | N–H 1.01, N–H 1.01, N–H 1.01 | H–S 2.91, N–Te 3.10 | 2.34 | 0.00 | yes |
| whole | whole | −694.7323 | −673.6953 | −0.260 | N–H 1.01, N–H 1.01, N–H 1.01 | H–S 3.08, N–Te 3.11 | 2.38 | 0.00 | yes |
| whole | whole | −694.7047 | −673.6953 | −0.233 | N–H 1.01, N–H 1.01, N–H 1.01 | N–Te 3.06, H–Te 3.19 | 2.63 | 0.00 | yes |
| whole | whole | −694.6957 | −673.6953 | −0.224 | N–H 1.01, N–H 1.01, N–H 1.01 | H–S 2.93, N–S 3.27 | 3.31 | 0.00 | yes |
| whole | whole | −694.6886 | −673.6953 | −0.216 | N–H 1.01, N–H 1.01, N–H 1.01 | H–S 2.91, N–S 3.57 | 3.05 | 0.00 | yes |
| whole | whole | −694.6845 | −673.6953 | −0.212 | N–H 1.01, N–H 1.01, N–H 1.01 | H–S 2.79, N–S 3.64 | 3.08 | 0.00 | yes |
| whole | whole | −694.6731 | −673.6953 | −0.201 | N–H 1.01, N–H 1.01, N–H 1.01 | H–S 3.12, N–S 3.76 | 3.12 | 0.00 | yes |
| whole | whole | −694.6463 | −673.6953 | −0.174 | N–H 1.01, N–H 1.01, N–H 1.01 | H–S 2.69, N–S 3.51 | 2.86 | 0.00 | yes |
| whole | whole | −694.6098 | −673.6953 | −0.138 | N–H 1.01, N–H 1.01, N–H 1.01 | H–S 2.82, N–Te 3.65 | 2.65 | 0.00 | yes |
| whole | whole | −694.6056 | −673.6953 | −0.134 | N–H 1.01, N–H 1.01, N–H 1.01 | H–S 3.00, N–S 3.57 | 2.77 | 0.00 | yes |
| whole | whole | −694.5834 | −673.6953 | −0.111 | N–H 1.01, N–H 1.01, N–H 1.01 | H–S 3.23, N–S 3.73 | 3.25 | 0.00 | yes |
| whole | whole | −694.5751 | −673.6953 | −0.103 | N–H 1.01, N–H 1.01, N–H 1.01 | H–S 2.97, N–S 3.29 | 2.72 | 0.00 | yes |

For the most strongly bound try, NH₃, E = −695.6506 − (−673.6953) − (−20.7768) = −1.178 eV. The whole search took 7 minutes on a machine with 60 CPU cores.

## Result

| Molecule | PET-MAD (eV) | Closest contacts (Å) |
| --- | --- | --- |
| NH₃ | −1.18 | N–V 2.26, H–S 2.58 |
| CO | −1.04 | C–V 2.03, O–V 3.16 |
| H₂O | −0.74 | O–V 2.28, H–S 2.40 |
| CO₂ | −0.49 | O–V 2.71, C–S 3.27 |
| H₂O, split | 0.41 | H–S 1.35, O–V 1.94 |

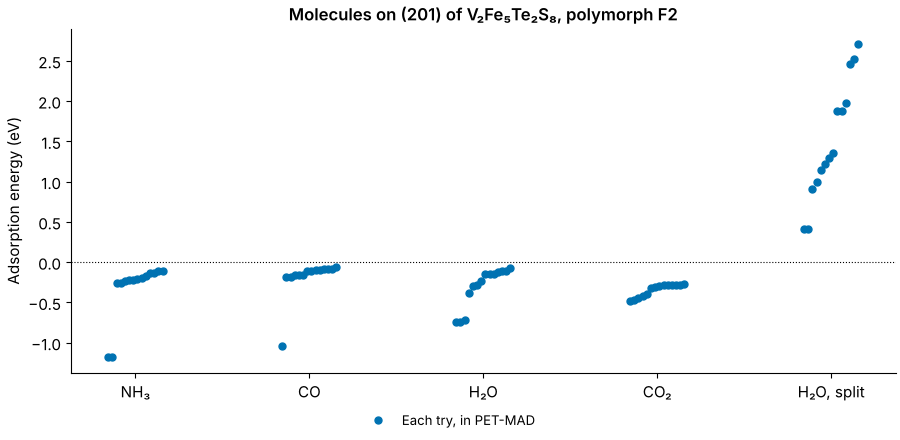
The adsorption energy at the end of each try that counts. Below zero the molecule is bound.

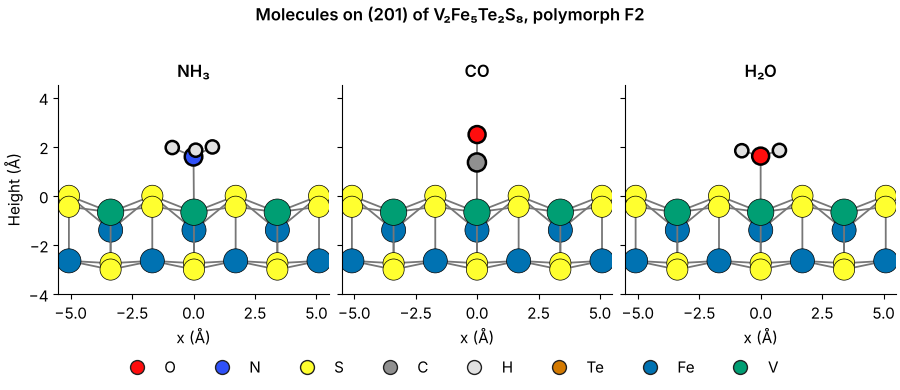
The geometries of the most strongly bound molecules in PET-MAD, seen along y, with a slice of the slab 7.2 Å deep. The molecule's atoms have heavy outlines and are drawn in front, and heights are from the face's outermost atom, which can lie outside the slice.

## Limits

These are static energies at 0 K for one molecule in each cell, with no zero-point energy or entropy. No barrier to splitting was calculated, and a search from random starts can miss the lowest site. Molecules with a spin, such as O₂, were left out, as PET-MAD has none. CO₂ was only started straight, and its lowest try stayed nearly so. Bent and bonded to the face, it might bind far more strongly. No try has a value in DFT, so these have no error bar.

## Warnings and later runs

These are from the report's output for this calculation, and apply here too.

PET-MAD usually overbinds CO₂. On other faces, DFT bound it more weakly in 95% of 257 checks, by a median of 0.15 eV, or 28%.
